# The vibrations of La2Cr5O18

The nominal charges in La2Cr5O18 are La +3, Cr +6 and O -2. These are the harmonic vibrations of its low states, in a learned interatomic potential.

## S1, at 0.0 meV/atom

Harmonic phonons, in a supercell of 50 atoms: the mean frequency is 11.89 THz and the highest 30.70 THz.
This small supercell only interpolates most wave vectors, so imaginary modes in it are weak evidence of instability. They came out at q = (0.5, 0.5, 0), 2.95i THz (its cell is too large to follow); q = (0.5, 0.5, 0.5), 2.51i THz (its cell is too large to follow); q = (0.5, 0, 0.5), 2.03i THz (its cell is too large to follow); q = (0, 0.5, 0.5), 2.03i THz (its cell is too large to follow).
On the mesh, 2.5% of the modes came out below 0.3i THz. Imaginary modes count as real in what follows.
The zero-point energy is 74.2 meV/atom. The vibrational free energy is 38.5 meV/atom at 300 K and -185.7 at 900 K, with entropies of 2.73 and 5.56 k per atom.

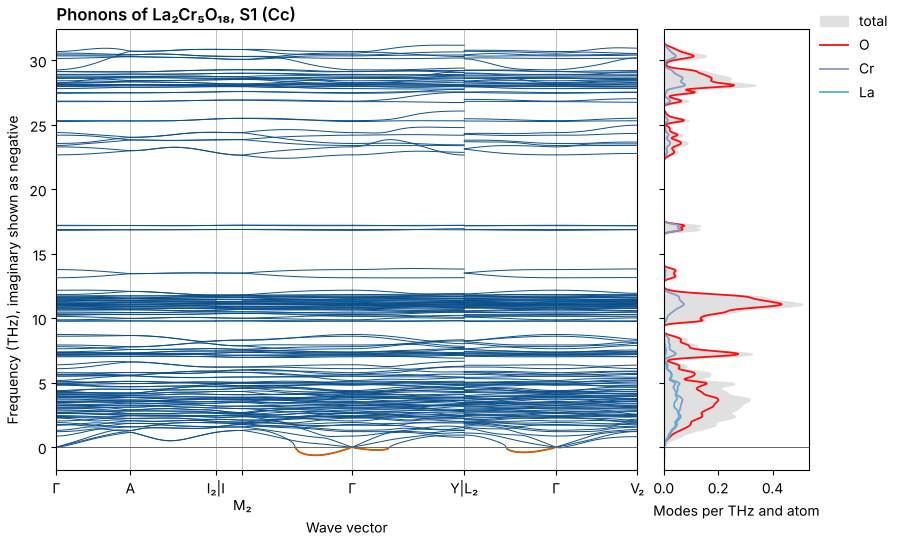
The phonon dispersion of S1, the lowest state, and its density of states by element, from finite displacements in a supercell of 400 atoms in the learned potential, with no splitting of longitudinal and transverse optical modes at Γ. A branch dips to 0.62i THz, but only where it is interpolated: at the wave vectors that the supercell holds, none is imaginary. The search's smaller supercell had given 2.95i THz at q = (0.5, 0.5, 0), which this one doesn't bear out. The top tenth of the frequency range, which ends near 31.2 THz, is 74% O and 26% Cr by kinetic energy, and the lowest 15% of the modes are 53% O, 24% Cr and 22% La.

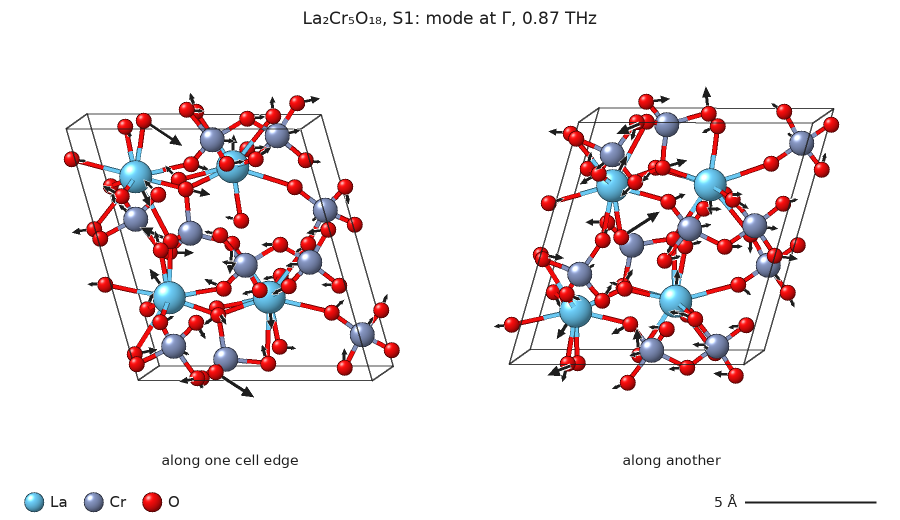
The lowest optical mode at Γ, in S1: 0.87 THz (29 cm⁻¹). By kinetic energy it is 43% La, 41% O and 16% Cr. The arrows give the atoms' displacements, much enlarged and seen along two edges of the cell. Those under 15% of the largest are left out.

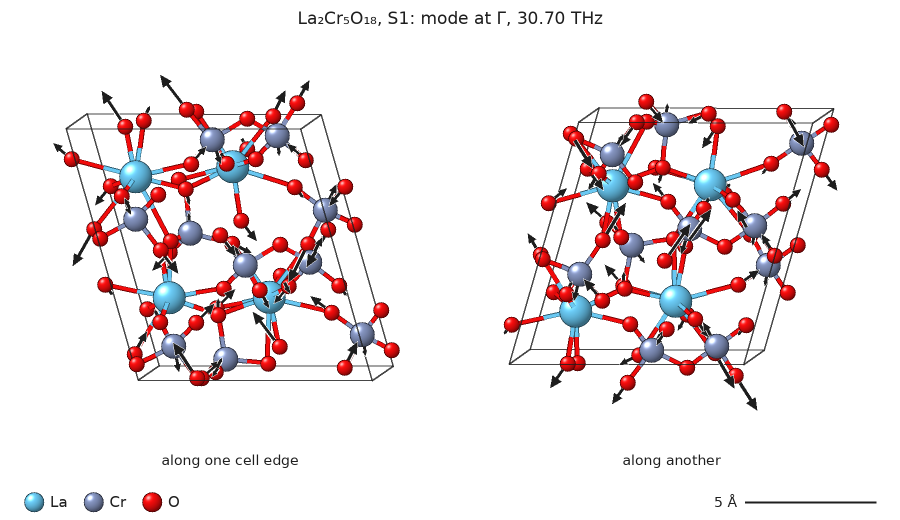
The highest mode at Γ, in S1: 30.70 THz (1024 cm⁻¹). By kinetic energy it is 71% O and 29% Cr. The arrows give the atoms' displacements, much enlarged and seen along two edges of the cell. Those under 15% of the largest are left out.

## S2, at +0.1 meV/atom

Harmonic phonons, in a supercell of 50 atoms: the mean frequency is 11.90 THz and the highest 30.63 THz.
This small supercell only interpolates most wave vectors, so imaginary modes in it are weak evidence of instability. They came out at q = (0, 0.5, 0.5), 2.80i THz; q = (0.5, 0.5, 0.5), 2.12i THz; q = (0, 0, 0.5), 1.88i THz; q = (0, 0.5, 0), 1.88i THz.
On the mesh, 3.0% of the modes came out below 0.3i THz. Imaginary modes count as real in what follows.
The zero-point energy is 74.2 meV/atom. The vibrational free energy is 38.3 meV/atom at 300 K and -186.3 at 900 K, with entropies of 2.73 and 5.56 k per atom.

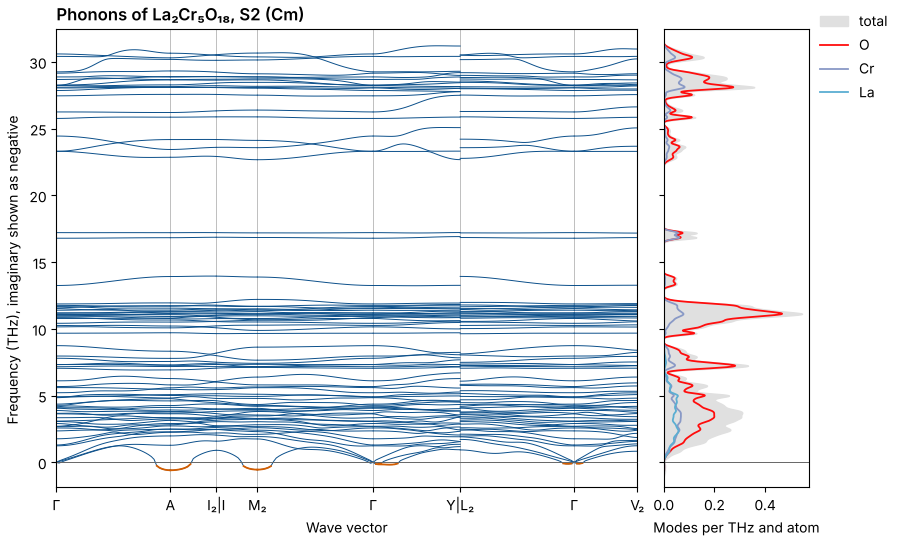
The phonon dispersion of S2, at +0.1 meV/atom, and its density of states by element, from finite displacements in a supercell of 400 atoms in the learned potential, with no splitting of longitudinal and transverse optical modes at Γ. Branches fall to 0.59i THz, and 0.1% of all modes lie below 0.3i THz, so it is dynamically unstable. The top tenth of the frequency range, which ends near 31.2 THz, is 74% O and 26% Cr by kinetic energy.

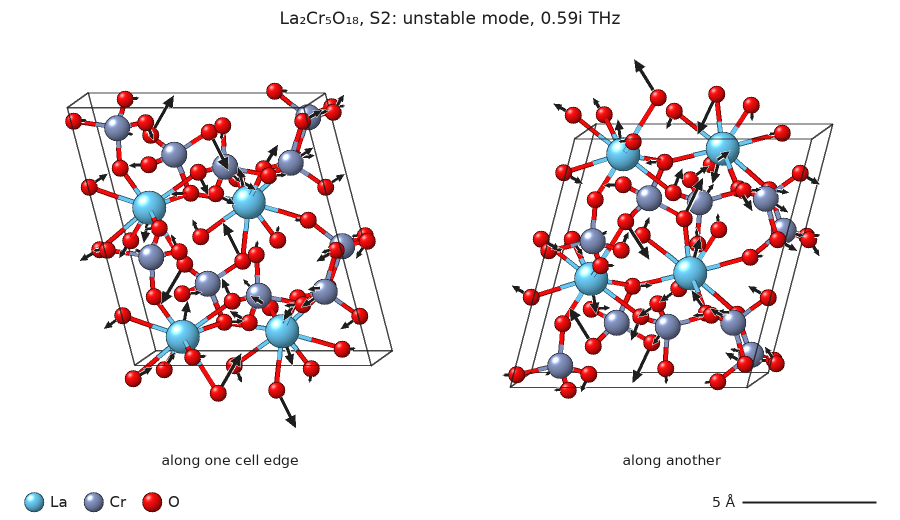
The softest mode of S2 among the wave vectors that the supercell holds, 0.59i THz at q = (0.5, 0, 0) in the primitive cell's axes, which is 44% La, 42% O and 14% Cr by kinetic energy. Moved along it and relaxed, the structure fell by 0.1 meV/atom. The arrows give the atoms' displacements, much enlarged and seen along two edges of the cell. Those under 15% of the largest are left out.

## S3, at +1.6 meV/atom

Harmonic phonons, in a supercell of 50 atoms: the mean frequency is 11.84 THz and the highest 30.67 THz.
This small supercell only interpolates most wave vectors, so imaginary modes in it are weak evidence of instability. They came out at q = (0.5, 0.5, 0.5), 2.98i THz (its cell is too large to follow); q = (0.5, 0.5, 0), 2.59i THz (its cell is too large to follow); q = (0, 0.5, 0), 2.33i THz (its cell is too large to follow); q = (0, 0.5, 0.5), 2.25i THz (its cell is too large to follow).
On the mesh, 3.2% of the modes came out below 0.3i THz. Imaginary modes count as real in what follows.
The zero-point energy is 74.0 meV/atom. The vibrational free energy is 37.6 meV/atom at 300 K and -188.3 at 900 K, with entropies of 2.76 and 5.59 k per atom.

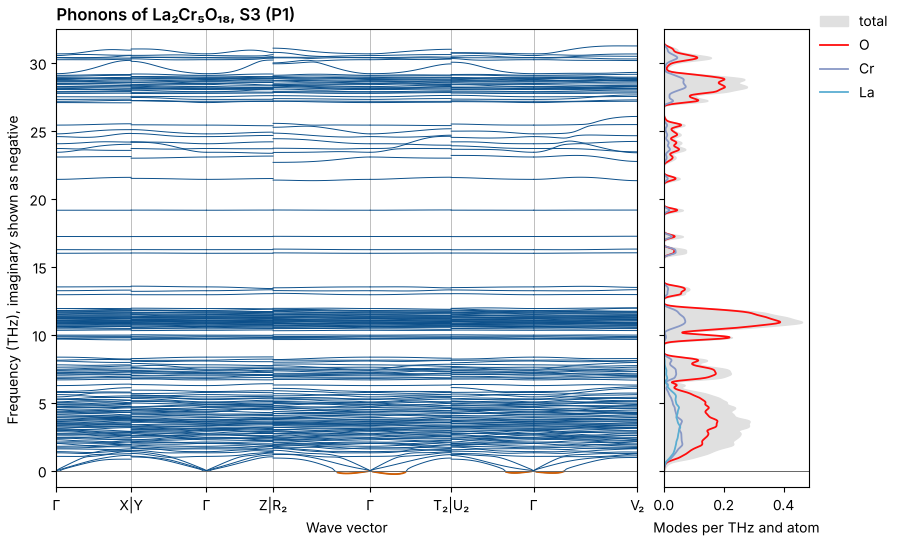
The phonon dispersion of S3, at +1.6 meV/atom, and its density of states by element, from finite displacements in a supercell of 400 atoms in the learned potential, with no splitting of longitudinal and transverse optical modes at Γ. A branch dips to 0.26i THz, but only where it is interpolated: at the wave vectors that the supercell holds, none is imaginary. The search's smaller supercell had given 2.98i THz at q = (0.5, 0.5, 0.5), which this one doesn't bear out. The top tenth of the frequency range, which ends near 31.3 THz, is 74% O and 26% Cr by kinetic energy, and the lowest 15% of the modes are 55% O, 25% Cr and 20% La.
